# The vibrations of SrCoCu3O4

The nominal charges in SrCoCu3O4 are Sr +2, Co +3, Cu +1 and O -2. These are the harmonic vibrations of its low states, in a learned interatomic potential.

## S1, at 0.0 meV/atom

Harmonic phonons, in a supercell of 72 atoms: the mean frequency is 8.73 THz and the highest 18.68 THz.
At Γ, in THz: 0.00 0.00 0.00 2.28 2.67 2.80 2.88 2.92 3.07 3.27 3.52 3.53 3.90 4.04 4.08 4.23 4.24 4.24 4.89 5.04 5.38 5.38 5.44 5.58 5.85 6.10 6.23 6.70 7.07 8.78 8.90 9.47 11.17 11.55 11.68 11.76 11.95 12.42 12.56 12.81 13.12 14.00 15.68 15.69 15.82 15.94 16.07 16.12 16.69 17.32 17.50 17.67 17.71 18.01
At the few wave vectors tested for instability, no mode lies below 0.3i THz.
The zero-point energy is 54.2 meV/atom. The vibrational free energy is 15.8 meV/atom at 300 K and -230.5 at 900 K, with entropies of 3.01 and 6.05 k per atom.

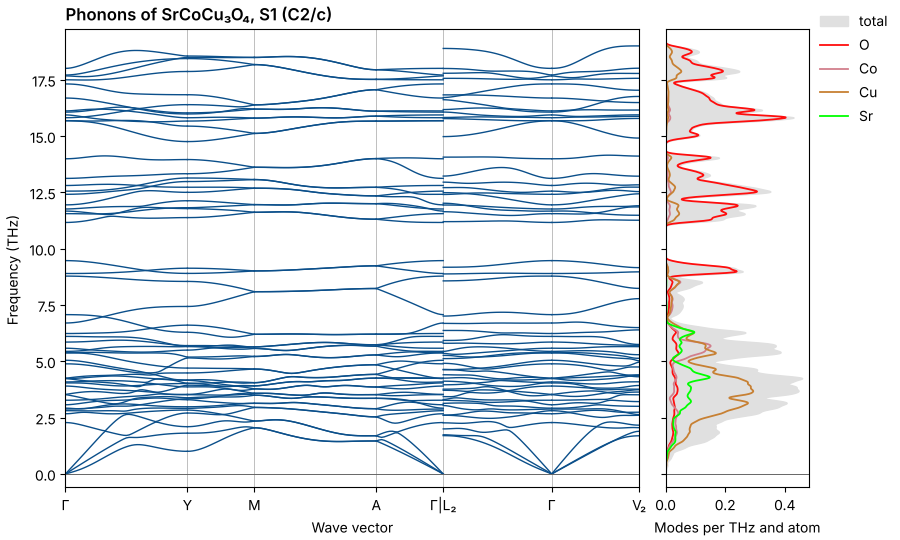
The phonon dispersion of S1, the lowest state, and its density of states by element, from finite displacements in a supercell of 1152 atoms in the learned potential, with no splitting of longitudinal and transverse optical modes at Γ. No branch is imaginary. The top tenth of the frequency range, which ends near 19.0 THz, is 80% O and 19% Cu by kinetic energy, and the lowest 15% of the modes are 56% Cu and 18% Sr.

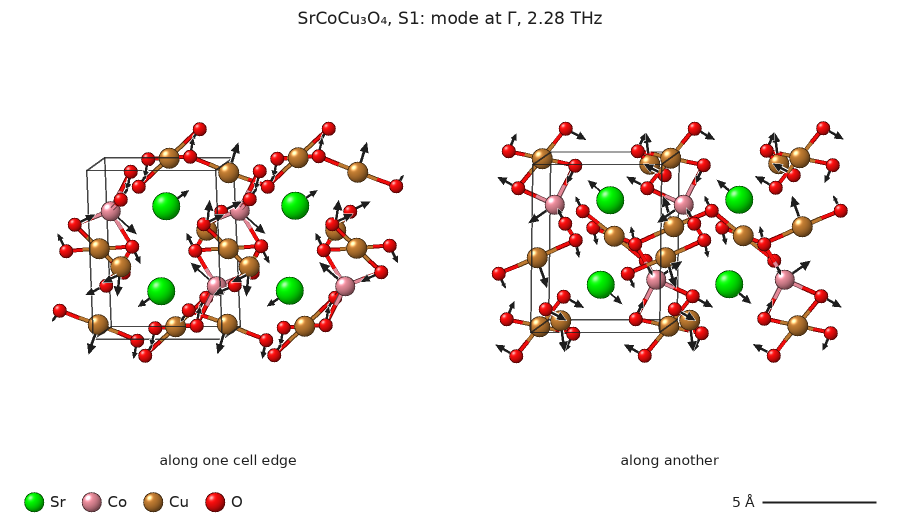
The lowest optical mode at Γ, in S1: 2.28 THz (76 cm⁻¹). By kinetic energy it is 35% Co, 34% Cu and 22% Sr. The arrows give the atoms' displacements, much enlarged and seen along two edges of the cell. Those under 15% of the largest are left out.

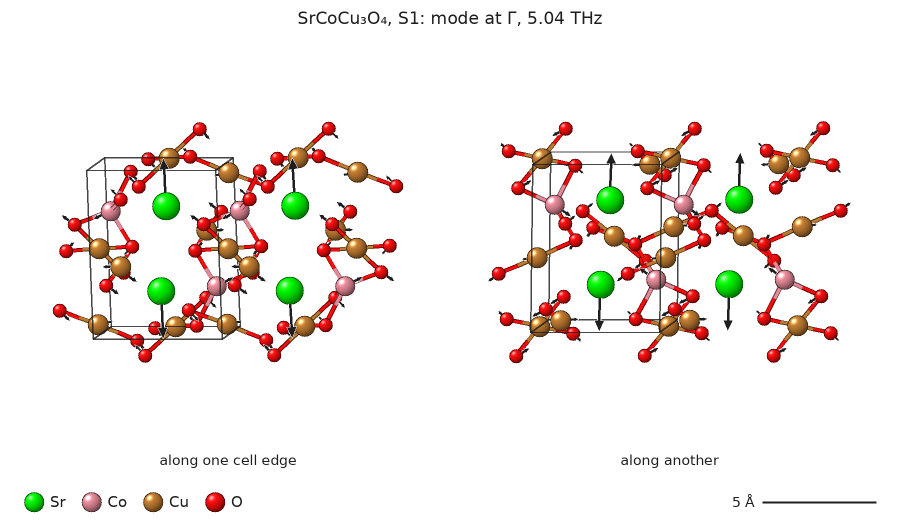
The mode at Γ in which Sr carries most of the motion, in S1: 5.04 THz (168 cm⁻¹). By kinetic energy it is 79% Sr and 10% Co. The arrows give the atoms' displacements, much enlarged and seen along two edges of the cell. Those under 15% of the largest are left out.

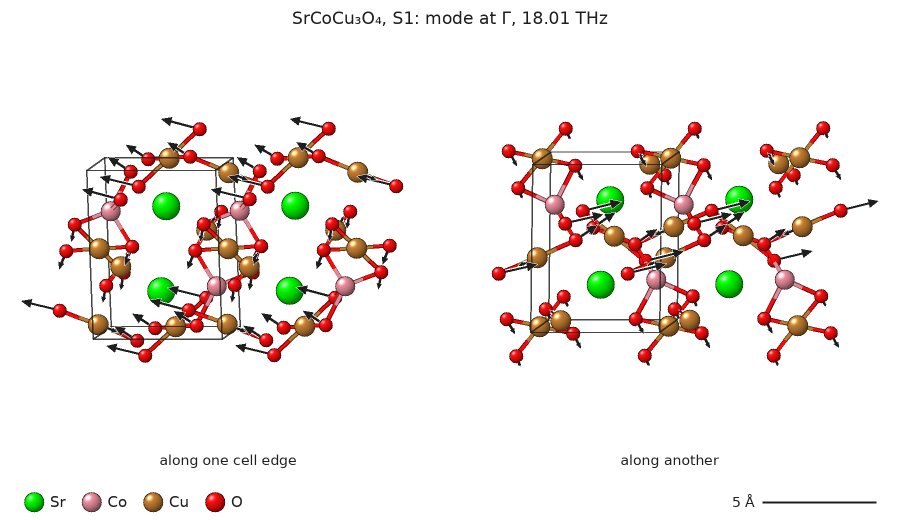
The highest mode at Γ, in S1: 18.01 THz (601 cm⁻¹). By kinetic energy it is 77% O and 23% Cu. The arrows give the atoms' displacements, much enlarged and seen along two edges of the cell. Those under 15% of the largest are left out.

## S2, at +0.1 meV/atom

Harmonic phonons, in a supercell of 108 atoms: the mean frequency is 8.71 THz and the highest 19.93 THz.
At the few wave vectors tested for instability, no mode lies below 0.3i THz.
The zero-point energy is 54.0 meV/atom. The vibrational free energy is 16.5 meV/atom at 300 K and -228.2 at 900 K, with entropies of 2.98 and 6.02 k per atom.

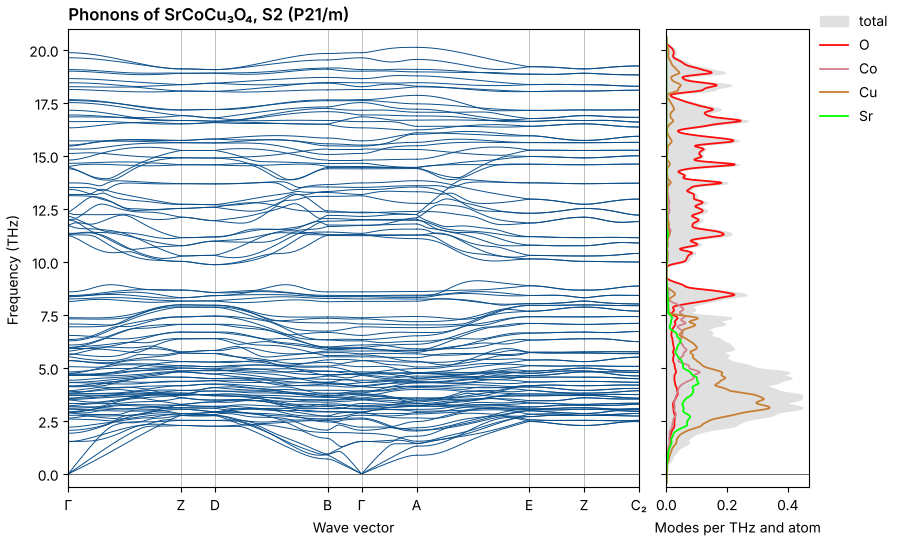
The phonon dispersion of S2, at +0.1 meV/atom, and its density of states by element, from finite displacements in a supercell of 576 atoms in the learned potential, with no splitting of longitudinal and transverse optical modes at Γ. No branch is imaginary. The top tenth of the frequency range, which ends near 20.2 THz, is 77% O and 23% Cu by kinetic energy, and the lowest 15% of the modes are 61% Cu and 21% Sr.

## S14, at +7.6 meV/atom

Harmonic phonons, in a supercell of 108 atoms: the mean frequency is 8.61 THz and the highest 19.55 THz.
At the few wave vectors tested for instability, no mode lies below 0.3i THz.
The zero-point energy is 53.4 meV/atom. The vibrational free energy is 15.5 meV/atom at 300 K and -231.0 at 900 K, with entropies of 3.01 and 6.05 k per atom.

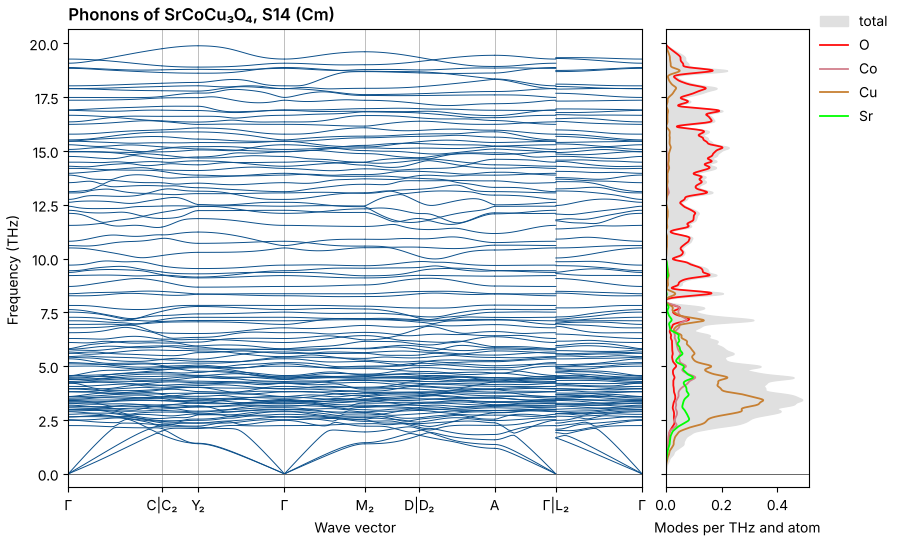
The phonon dispersion of S14, at +7.6 meV/atom, and its density of states by element, from finite displacements in a supercell of 1152 atoms in the learned potential, with no splitting of longitudinal and transverse optical modes at Γ. No branch is imaginary. The top tenth of the frequency range, which ends near 19.9 THz, is 77% O and 22% Cu by kinetic energy, and the lowest 15% of the modes are 57% Cu and 21% Sr.
